# Thermal conductivity of the lattice: Zn3Ag2As2O9, polymorph S1

The DFT runs are in VASP (r²SCAN+rVV10).

The nominal charges in Zn3Ag2As2O9 are Zn +2, Ag +1, As +5 and O -2.

The phonons here are calculated in the learned interatomic potential that was used for the structure search.

Phonons carry heat in two ways. Each mode travels as a particle until it is scattered, which gives κ = Σ c·v·v·τ/V from its heat capacity c, group velocity v and lifetime τ. Where branches lie closer together than their widths, heat also passes between them like a wave. That second part, the coherence, comes from the terms of the Green–Kubo formula that join two different branches at one wave vector, each weighted by a Lorentzian of their difference in frequency with the sum of their widths. It is negligible in simple crystals, but its share grows with temperature, and it can dominate in large or soft cells. Both need the modes' widths, and so the cubic part of the energy.

Polymorph S1's values are those of ordering S1 (P1, 16 atoms) alone. It stands for 100% of the weight at 300 K, which is its own and that of any other orderings that weren't calculated and are assigned to it. It is periodic, so disorder among the sites isn't included.

## Polymorph S1

The structure (16 atoms in the primitive cell) is at rest in the potential, and its harmonic constants come from a supercell of 3040 atoms.

### How anharmonic it is

Six supercells were drawn at each temperature from the harmonic phonons' own distribution of displacements, with zero-point motion and without modes under 0.3 THz. The measure is the rms of the force that the harmonic constants miss, over the rms of the whole force. The test's supercell is smaller than the phonons', and has harmonic constants of its own. Perturbation theory is taken here to be rough where that passes 0.4.

| T (K) | All atoms | O | Zn | As | Ag |
| --- | --- | --- | --- | --- | --- |
| 100 | 0.182 | 0.179 | 0.224 | 0.177 | 0.284 |
| 300 | 0.243 | 0.240 | 0.338 | 0.201 | 0.441 |
| 600 | 0.350 | 0.345 | 0.433 | 0.256 | 0.629 |

### Third-order force constants

Each atom of the primitive cell was moved by ±0.03 Å along each axis, together with each atom within 5.11 Å of it, in a supercell of 144 atoms. That took 25,488 supercells. From the force F on a third atom, Φ = −[F(+,+) − F(+,−) − F(−,+) + F(−,−)]/(4h²), where h is the step. The constants were kept for the 15,298 ordered sets of three atoms, the first in the primitive cell, that all lie within that range of one another. They should not depend on the order of the three, and averaging over the orders changed them by 0.30%. They should also sum to zero over any one atom, since moving the whole crystal costs nothing. The cut-off breaks that rule slightly, and restoring it changed them by 0.43%.

### Widths

A mode decays into two others, or merges with one, at a rate given by the golden rule, and its width is that rate over 2π. The sum runs over a mesh of 448 wave vectors, of which 226 are distinct, with tetrahedra for the conservation of energy. Natural isotopes add a width that doesn't depend on temperature. Widths here are full widths in THz, and a lifetime is τ = 1/(2π × width). These are the optical modes at Γ. The rule fails for a mode that is wider than its frequency, and overstates the isotopes' width in a flat branch. No separate long-range electric term is added to the phonons, so the splitting of longitudinal from transverse optical modes is missing at Γ and rough near it.

| Mode | THz | Width at 100 K | 300 K | 600 K | From isotopes | Lifetime at 300 K (ps) |
| --- | --- | --- | --- | --- | --- | --- |
| 4 | 1.39 | 0.0195 | 0.0709 | 0.1451 | 0.0001 | 2.24 |
| 5 | 1.78 | 0.0252 | 0.0874 | 0.1781 | 0.0004 | 1.81 |
| 6 | 2.18 | 0.0277 | 0.0984 | 0.2013 | 0.0003 | 1.61 |
| 7 | 2.56 | 0.0280 | 0.1023 | 0.2099 | 0.0002 | 1.55 |
| 8 | 2.75 | 0.0322 | 0.1097 | 0.2238 | 0.0006 | 1.44 |
| 9 | 3.09 | 0.0322 | 0.1224 | 0.2539 | 0.0014 | 1.29 |
| 10 | 3.22 | 0.0441 | 0.1563 | 0.3219 | 0.0009 | 1.01 |
| 11 | 3.80 | 0.0415 | 0.1470 | 0.3013 | 0.0032 | 1.06 |
| 12 | 3.87 | 0.0569 | 0.2007 | 0.4115 | 0.0028 | 0.782 |
| 13 | 4.08 | 0.0417 | 0.1405 | 0.2861 | 0.0027 | 1.11 |
| 14 | 4.41 | 0.0742 | 0.2570 | 0.5263 | 0.0010 | 0.617 |
| 15 | 4.49 | 0.0712 | 0.2459 | 0.5036 | 0.0010 | 0.645 |
| 16 | 4.63 | 0.0499 | 0.1731 | 0.3549 | 0.0023 | 0.908 |
| 17 | 4.94 | 0.0561 | 0.2050 | 0.4237 | 0.0020 | 0.769 |
| 18 | 5.32 | 0.0828 | 0.2738 | 0.5590 | 0.0008 | 0.579 |
| 19 | 5.85 | 0.0814 | 0.2936 | 0.6080 | 0.0032 | 0.536 |
| 20 | 6.11 | 0.0851 | 0.3036 | 0.6315 | 0.0014 | 0.522 |
| 21 | 6.64 | 0.1359 | 0.4217 | 0.8548 | 0.0007 | 0.377 |
| 22 | 6.99 | 0.1416 | 0.4524 | 0.9248 | 0.0025 | 0.350 |
| 23 | 7.29 | 0.1243 | 0.3996 | 0.8148 | 0.0012 | 0.397 |
| 24 | 7.51 | 0.1203 | 0.4154 | 0.8615 | 0.0014 | 0.382 |
| 25 | 7.81 | 0.1447 | 0.4179 | 0.8453 | 0.0027 | 0.378 |
| 26 | 8.12 | 0.0864 | 0.2839 | 0.5858 | 0.0030 | 0.555 |
| 27 | 8.99 | 0.1830 | 0.5474 | 1.1203 | 0.0000 | 0.291 |
| 28 | 9.55 | 0.1188 | 0.3500 | 0.7119 | 0.0021 | 0.452 |
| 29 | 10.07 | 0.1631 | 0.4612 | 0.9385 | 0.0037 | 0.342 |
| 30 | 11.24 | 0.1801 | 0.4393 | 0.8687 | 0.0059 | 0.358 |
| 31 | 11.76 | 0.0940 | 0.2330 | 0.4673 | 0.0024 | 0.676 |
| 32 | 11.91 | 0.1536 | 0.3808 | 0.7662 | 0.0004 | 0.418 |
| 33 | 12.31 | 0.1821 | 0.4774 | 0.9793 | 0.0004 | 0.333 |
| 34 | 12.76 | 0.1686 | 0.4410 | 0.9203 | 0.0016 | 0.360 |
| 35 | 13.26 | 0.2413 | 0.5800 | 1.1732 | 0.0004 | 0.274 |
| 36 | 14.49 | 0.1438 | 0.3166 | 0.6223 | 0.0028 | 0.498 |
| 37 | 14.91 | 0.2074 | 0.4478 | 0.8777 | 0.0023 | 0.354 |
| 38 | 15.65 | 0.2138 | 0.4389 | 0.8443 | 0.0000 | 0.363 |
| 39 | 16.58 | 0.0912 | 0.1991 | 0.3880 | 0.0188 | 0.730 |
| 40 | 19.61 | 0.0693 | 0.1365 | 0.2574 | 0.0039 | 1.13 |
| 41 | 23.39 | 0.2290 | 0.3719 | 0.6635 | 0.0349 | 0.391 |
| 42 | 23.51 | 0.1067 | 0.1757 | 0.3142 | 0.0010 | 0.901 |
| 43 | 24.16 | 0.2095 | 0.3019 | 0.5166 | 0.0042 | 0.520 |
| 44 | 24.75 | 0.1625 | 0.2571 | 0.4526 | 0.0099 | 0.596 |
| 45 | 25.11 | 0.2495 | 0.3467 | 0.5840 | 0.0115 | 0.444 |
| 46 | 25.30 | 0.1200 | 0.1707 | 0.2894 | 0.0164 | 0.851 |
| 47 | 25.71 | 0.1657 | 0.2389 | 0.4058 | 0.0092 | 0.642 |
| 48 | 27.27 | 0.0545 | 0.1138 | 0.2114 | 0.0196 | 1.19 |

Over the whole mesh at 300 K, with the branches numbered by frequency and the means weighted by heat capacity:

| Branch | Mean THz | Heat capacity (kJ/(m³ K)) | Mean speed (km/s) | Mean width (THz) | Particle conductivity (mW/(m K)) |
| --- | --- | --- | --- | --- | --- |
| 1 | 1.12 | 68.1 | 0.778 | 0.0472 | 221.2 |
| 2 | 1.35 | 68.0 | 0.837 | 0.0511 | 196.8 |
| 3 | 1.62 | 67.9 | 0.554 | 0.0651 | 99.2 |
| 4 | 1.83 | 68.0 | 0.526 | 0.0656 | 24.7 |
| 5 | 2.07 | 67.8 | 0.638 | 0.0717 | 37.1 |
| 6 | 2.38 | 67.6 | 0.748 | 0.0812 | 43.2 |
| 7 | 2.71 | 67.4 | 0.657 | 0.1087 | 19.7 |
| 8 | 2.92 | 67.2 | 0.548 | 0.1284 | 12.1 |
| 9 | 3.14 | 67.0 | 0.603 | 0.1381 | 13.0 |
| 10 | 3.35 | 66.8 | 0.542 | 0.1558 | 9.5 |
| 11 | 3.59 | 66.6 | 0.559 | 0.1495 | 9.1 |
| 12 | 3.81 | 66.4 | 0.631 | 0.1497 | 12.5 |
| 13 | 4.11 | 66.0 | 0.613 | 0.1812 | 11.5 |
| 14 | 4.36 | 65.7 | 0.501 | 0.1955 | 5.5 |
| 15 | 4.61 | 65.4 | 0.610 | 0.2037 | 8.4 |
| 16 | 4.84 | 65.1 | 0.606 | 0.2369 | 7.0 |
| 17 | 5.17 | 64.7 | 0.708 | 0.2448 | 8.5 |
| 18 | 5.51 | 64.2 | 0.834 | 0.2809 | 10.2 |
| 19 | 5.80 | 63.7 | 0.655 | 0.2920 | 6.2 |
| 20 | 6.06 | 63.3 | 0.588 | 0.3237 | 4.7 |
| 21 | 6.39 | 62.8 | 0.681 | 0.3545 | 5.4 |
| 22 | 6.86 | 62.0 | 0.820 | 0.3698 | 7.2 |
| 23 | 7.24 | 61.3 | 0.673 | 0.3553 | 4.9 |
| 24 | 7.65 | 60.5 | 0.751 | 0.3626 | 5.6 |
| 25 | 8.06 | 59.7 | 0.742 | 0.3763 | 5.5 |
| 26 | 8.65 | 58.5 | 0.586 | 0.3366 | 4.2 |
| 27 | 9.18 | 57.4 | 0.328 | 0.5176 | 0.7 |
| 28 | 9.49 | 56.7 | 0.350 | 0.4485 | 0.9 |
| 29 | 10.13 | 55.3 | 0.562 | 0.4223 | 3.0 |
| 30 | 11.26 | 52.6 | 0.452 | 0.3572 | 2.1 |
| 31 | 11.66 | 51.6 | 0.730 | 0.3674 | 4.9 |
| 32 | 12.17 | 50.4 | 0.563 | 0.3553 | 3.2 |
| 33 | 12.59 | 49.3 | 0.498 | 0.4544 | 2.0 |
| 34 | 12.98 | 48.4 | 0.727 | 0.4213 | 3.9 |
| 35 | 13.67 | 46.6 | 0.787 | 0.4821 | 4.1 |
| 36 | 14.39 | 44.8 | 0.794 | 0.3956 | 4.4 |
| 37 | 15.12 | 43.0 | 0.682 | 0.4229 | 3.8 |
| 38 | 16.02 | 40.7 | 0.702 | 0.4355 | 3.5 |
| 39 | 16.68 | 39.0 | 0.312 | 0.2134 | 1.4 |
| 40 | 19.77 | 31.6 | 0.618 | 0.1982 | 5.4 |
| 41 | 23.38 | 23.9 | 0.367 | 0.3474 | 0.6 |
| 42 | 23.93 | 22.8 | 0.812 | 0.2479 | 4.0 |
| 43 | 24.42 | 21.9 | 0.601 | 0.2988 | 2.1 |
| 44 | 24.90 | 21.0 | 0.529 | 0.2528 | 1.7 |
| 45 | 25.23 | 20.4 | 0.440 | 0.3042 | 0.8 |
| 46 | 25.59 | 19.8 | 0.551 | 0.2219 | 1.9 |
| 47 | 26.12 | 18.9 | 0.841 | 0.2830 | 3.4 |
| 48 | 27.54 | 16.6 | 0.870 | 0.1543 | 7.1 |

The heat capacity comes to 2.52 MJ/(m³ K), and the last column to 0.858 W/(m K). The mean mode moves at 0.63 km/s and has a width of 0.26 THz, against a mean spacing between branches of 28.19/48 = 0.59 THz. Weighted by the particle conductivity, the median speed is 1.81 km/s, the median lifetime 4.8 ps and the median mean free path 8.7 nm.

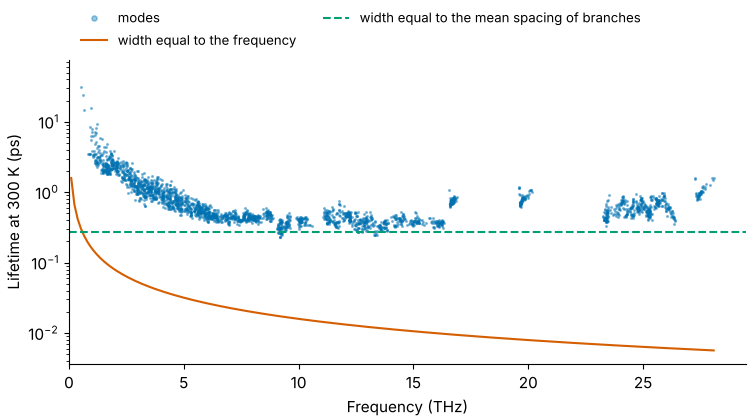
The lifetimes at 300 K of 2,500 modes of S1, picked at random from the mesh's distinct wave vectors. Modes below the dashed line overlap their neighbours, as do some above it where branches crowd. Below the solid line a mode would hardly oscillate, and none of those drawn lies there.

### The conductivity

Conductivities are in W/(m K). x, y and z are the Cartesian axes in which the conventional cell's unit vectors are a = (1.000, 0.000, 0.000), b = (−0.136, 0.991, 0.000), c = (−0.241, −0.283, 0.928).

| T (K) | xx | yy | zz | yz | xz | xy | Mean as particles | Mean between branches | Mean in total | Width ÷ frequency, capped at 100%, mean by heat capacity |
| --- | --- | --- | --- | --- | --- | --- | --- | --- | --- | --- |
| 50 | 5.874 | 5.883 | 7.540 | 0.398 | 0.531 | 0.227 | 6.412 | 0.021 | 6.433 | 0.5% |
| 100 | 2.533 | 2.527 | 3.102 | 0.154 | 0.262 | 0.097 | 2.621 | 0.099 | 2.721 | 1.3% |
| 150 | 1.736 | 1.740 | 2.117 | 0.098 | 0.182 | 0.055 | 1.683 | 0.181 | 1.865 | 2.0% |
| 200 | 1.402 | 1.416 | 1.710 | 0.073 | 0.145 | 0.033 | 1.259 | 0.250 | 1.509 | 2.7% |
| 300 | 1.121 | 1.143 | 1.369 | 0.047 | 0.110 | 0.010 | 0.858 | 0.353 | 1.211 | 3.9% |
| 400 | 1.002 | 1.025 | 1.221 | 0.033 | 0.093 | −0.002 | 0.659 | 0.423 | 1.083 | 5.0% |
| 500 | 0.937 | 0.958 | 1.138 | 0.025 | 0.083 | −0.009 | 0.538 | 0.473 | 1.011 | 6.2% |
| 600 | 0.896 | 0.916 | 1.083 | 0.019 | 0.077 | −0.012 | 0.454 | 0.511 | 0.965 | 7.3% |
| 750 | 0.858 | 0.874 | 1.029 | 0.013 | 0.071 | −0.015 | 0.368 | 0.552 | 0.920 | 9.0% |
| 900 | 0.835 | 0.848 | 0.992 | 0.010 | 0.067 | −0.017 | 0.309 | 0.582 | 0.892 | 10.8% |

At 300 K the principal values are 1.08, 1.14 and 1.42, and the terms between branches give 29% of the mean. From 300 to 600 K the mean goes as T to the power −0.33, where particles with a classical heat capacity would give −1. The value at 50 K hangs on few modes, and is the least sure.

With the heat capacity C, the mean conductivity gives the diffusivity κ/C, which sets how fast a change of temperature spreads, and the effusivity √(κC), which sets how much heat a surface takes up.

| T (K) | κ (W/(m K)) | C (MJ/(m³ K)) | Diffusivity (mm²/s) | Effusivity (W √s/(m² K)) |
| --- | --- | --- | --- | --- |
| 100 | 2.72 | 1.32 | 2.07 | 1890 |
| 300 | 1.21 | 2.52 | 0.480 | 1750 |
| 600 | 0.965 | 3.02 | 0.319 | 1710 |

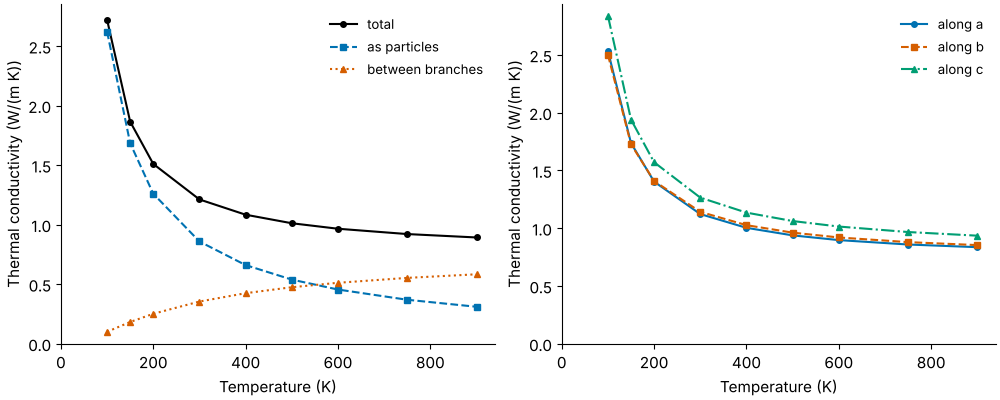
The lattice's thermal conductivity of S1, from the first run (on a mesh, with Lorentzian lines), as the mean over directions with its two parts (left), and in total along the conventional cell's axes (right).

### Which phonons carry it

| Frequency (THz) | Particle conductivity at 300 K (mW/(m K)) |
| --- | --- |
| 0.00 to 1.41 | 481.5 |
| 1.41 to 2.82 | 161.2 |
| 2.82 to 4.23 | 66.3 |
| 4.23 to 5.64 | 39.5 |
| 5.64 to 7.05 | 23.6 |
| 7.05 to 8.46 | 17.1 |
| 8.46 to 9.87 | 5.0 |
| 9.87 to 11.28 | 4.2 |
| 11.28 to 12.70 | 10.8 |
| 12.70 to 14.11 | 8.2 |
| 14.11 to 15.52 | 8.1 |
| 15.52 to 16.93 | 5.0 |
| 16.93 to 18.34 | 0.0 |
| 18.34 to 19.75 | 0.9 |
| 19.75 to 21.16 | 4.5 |
| 21.16 to 22.57 | 0.0 |
| 22.57 to 23.98 | 3.2 |
| 23.98 to 25.39 | 6.1 |
| 25.39 to 26.80 | 5.3 |
| 26.80 to 28.21 | 7.1 |

| Mean free path up to (nm) | Share of the particle conductivity |
| --- | --- |
| 0.24 | 1.6% |
| 0.48 | 8.9% |
| 0.96 | 20.1% |
| 1.9 | 30.0% |
| 3.9 | 40.0% |
| 7.7 | 48.5% |
| 15 | 57.7% |
| 31 | 68.2% |
| 62 | 86.1% |
| 124 | 96.7% |

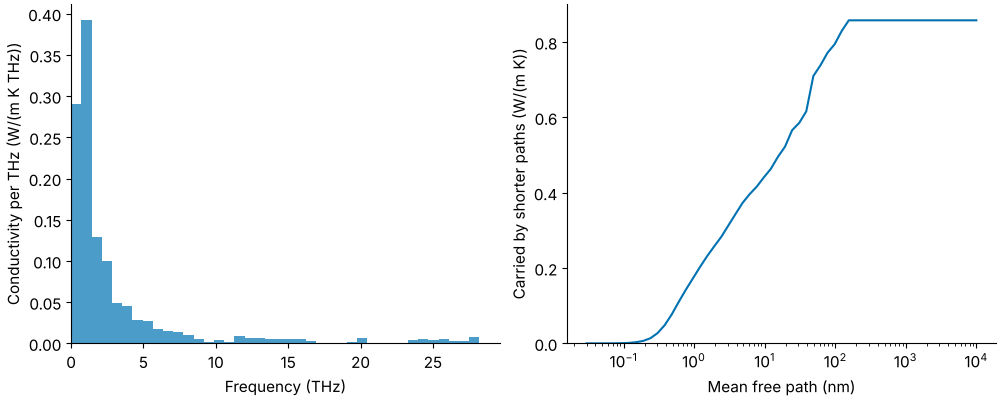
Which phonons of S1 carry the particle part of the conductivity at 300 K, by frequency (left) and accumulated over mean free path (right). Half of it comes from under 1.2 THz, and half from paths shorter than 8.7 nm.

Walls a distance L apart add a rate of about v/L to each mode. This is the mean conductivity with them, taking the terms between branches as unchanged, beside that of an isotopically pure crystal.

| T (K) | Large crystal | L = 10 nm | L = 30 nm | L = 100 nm | L = 1,000 nm | No isotopes |
| --- | --- | --- | --- | --- | --- | --- |
| 100 | 2.72 | 0.852 | 1.25 | 1.74 | 2.49 | 2.75 |
| 300 | 1.21 | 0.813 | 0.945 | 1.07 | 1.19 | 1.22 |
| 600 | 0.965 | 0.811 | 0.874 | 0.924 | 0.960 | 0.969 |

### Convergence

At 300 K, as means over directions in W/(m K):

| Run | Wave vectors | Range of the constants (Å) | As particles | Between branches | Total |
| --- | --- | --- | --- | --- | --- |
| Main | 448 | 5.11 | 0.858 | 0.353 | 1.211 |
| Coarser mesh | 180 | 5.11 | 0.723 | 0.354 | 1.077 |
| Coarser mesh and shorter range | 180 | 4.16 | 0.613 | 0.369 | 0.982 |

The bar below also uses the test against r²SCAN+rVV10 that was made for the thermal expansion, in which the potential's harmonic forces were 1.07 times DFT's, and its anharmonic ones 1.10 times.

The runs' differences give an error bar on the mean at 300 K. Where the finer mesh gives more, what a mesh misses is taken to go as its spacing. The particle part goes as the harmonic constants to the power 3.5, over the square of the cubic ones, and the coherence roughly as the root of the harmonic ones. Scaling each set to match DFT's forces gives the last two rows.

| Source | Arithmetic | Change (W/(m K)) |
| --- | --- | --- |
| Mesh, carried on to an endless one | (1.211 − 1.077)/(∛(448/180) − 1) | 0.377 |
| Range of the constants | 0.982 − 1.077 | −0.095 |
| The potential against DFT, in the particle part | 0.858 × (1.10²/1.07^3.5 − 1) | −0.039 |
| The potential against DFT, in the coherence | 0.353 × (1/√1.07 − 1) | −0.012 |

The root of the sum of their squares is 0.391 W/(m K).

A finite mesh misses the longest sound waves, and relaxation times treat collisions that keep the crystal momentum as if they resisted the flow. Both tend to make the value too low, and leaving out four-phonon scattering and defects makes it too high.

## The polymorph's values

At 300 K the mean is 1.2 ± 0.4 W/(m K). That bar is the mean's alone, and covers the mesh and the range of the third-order constants, and the potential's difference from DFT. It doesn't cover the harmonic supercell's size, four-phonon scattering, the shift of frequencies with temperature or defects, which may matter more.

At 300 K S1 conducts 1.12, 1.14 and 1.26 W/(m K) along its conventional axes a, b and c. Half of its particle part comes from mean free paths under 8.7 nm, and grains of 30 nm would bring the mean down to 0.945 W/(m K).

In S1 a coarser mesh changes the value at 300 K by −11%, so it isn't converged to better than that. For Ag in S1 44% of the rms force isn't harmonic at 300 K, so that element's motion is rough from there. No separate long-range electric term is added to the phonons, so the splitting of longitudinal from transverse optical modes is missing at Γ and rough near it. The values are for a perfect crystal, and assume that the phase survives at each temperature.


